# Infrared spectrum and reflectivity: CaTi2V4O15, polymorph S12

The nominal charges in CaTi2V4O15 are Ca +2, Ti +4, V +5 and O -2.

## The lines

A vibration absorbs infrared light if it moves charge. Its dipole p is the sum over the atoms of the Born charge times the mass-weighted eigenvector over the root of the mass. The modes are from r²SCAN+rVV10 and the Born charges from r²SCAN, both in our DFT code. A line's strength, averaged over directions, is 974.88 |p|² in km/mol of cells, with p in e/√amu. For the strongest, at 754 cm⁻¹ (B), that is 974.88 × 6.10623 = 5952.8 km/mol, and the cell holds one formula unit.

| cm⁻¹ | µm | Symmetry | Strength (km/mol per formula unit) | Share of all (%) | Share along x, y, z (%) | Kinetic energy and motion |
| --- | --- | --- | --- | --- | --- | --- |
| 83.0 | 120.5 | B (⊥ b) | 3.39 | 0.0 | 55 0 45 | O 56%, V 27%, Ti 17% |
| 88.3 | 113.3 | A (∥ b) | 69.9 | 0.2 | 0 100 0 | O 87% |
| 97.1 | 102.9 | B (⊥ b) | 12.5 | 0.0 | 100 0 0 | O 75%, V 17% |
| 103.0 | 97.1 | A (∥ b) | 1.53 | 0.0 | 0 100 0 | O 67%, V 29% |
| 113.4 | 88.2 | A (∥ b) | 6.58 | 0.0 | 0 100 0 | O 44%, V 36% |
| 126.3 | 79.2 | A (∥ b) | 4.90 | 0.0 | 0 100 0 | O 60%, V 36% |
| 129.4 | 77.3 | B (⊥ b) | 121 | 0.3 | 100 0 0 | O 63%, Ti 17% |
| 131.4 | 76.1 | B (⊥ b) | 41.3 | 0.1 | 89 0 11 | O 67%, V 25% |
| 144.2 | 69.4 | B (⊥ b) | 502 | 1.3 | 99 0 1 | O 45%, Ti 33%, Ca 16% |
| 150.7 | 66.4 | A (∥ b) | 27.8 | 0.1 | 0 100 0 | O 85% |
| 157.1 | 63.6 | A (∥ b) | 104 | 0.3 | 0 100 0 | O 36%, Ca 31%, V 19% |
| 165.9 | 60.3 | B (⊥ b) | 198 | 0.5 | 80 0 20 | O 78% |
| 181.0 | 55.3 | A (∥ b) | 15.3 | 0.0 | 0 100 0 | O 70% |
| 186.5 | 53.6 | B (⊥ b) | 63.0 | 0.2 | 20 0 80 | O 67%, V 16% |
| 206.7 | 48.4 | B (⊥ b) | 1789 | 4.7 | 96 0 4 | O 37%, Ca 33%, Ti 16% |
| 214.2 | 46.7 | B (⊥ b) | 7.73 | 0.0 | 1 0 99 | Ti 49%, O 45% |
| 214.8 | 46.6 | A (∥ b) | 38.1 | 0.1 | 0 100 0 | O 75% |
| 221.9 | 45.1 | A (∥ b) | 483 | 1.3 | 0 100 0 | O 81% |
| 225.3 | 44.4 | B (⊥ b) | 276 | 0.7 | 13 0 87 | O 49%, Ca 39% |
| 241.5 | 41.4 | B (⊥ b) | 258 | 0.7 | 41 0 59 | O 70%, Ca 20% |
| 246.9 | 40.5 | A (∥ b) | 2875 | 7.6 | 0 100 0 | O 55%, Ti 31% |
| 251.1 | 39.8 | A (∥ b) | 621 | 1.6 | 0 100 0 | O 65%, V 18% |
| 257.7 | 38.8 | B (⊥ b) | 64.4 | 0.2 | 35 0 65 | O 66%, V 25% |
| 264.2 | 37.9 | A (∥ b) | 49.8 | 0.1 | 0 100 0 | O 61%, V 26% |
| 276.6 | 36.2 | A (∥ b) | 1292 | 3.4 | 0 100 0 | O 74%, Ti 15% |
| 279.6 | 35.8 | B (⊥ b) | 278 | 0.7 | 82 0 18 | O 68%, V 18% |
| 297.8 | 33.6 | B (⊥ b) | 114 | 0.3 | 96 0 4 | O 64%, V 19% |
| 307.8 | 32.5 | A (∥ b) | 89.7 | 0.2 | 0 100 0 | O 61%, V 28% |
| 319.1 | 31.3 | A (∥ b) | 240 | 0.6 | 0 100 0 | O 81% |
| 322.6 | 31.0 | B (⊥ b) | 3.64 | 0.0 | 67 0 33 | O 90% |
| 335.8 | 29.8 | B (⊥ b) | 162 | 0.4 | 70 0 30 | O 72%, V 25% |
| 340.8 | 29.3 | A (∥ b) | 102 | 0.3 | 0 100 0 | O 69%, Ti 22% |
| 345.3 | 29.0 | B (⊥ b) | 93.1 | 0.2 | 55 0 45 | O 87% |
| 355.9 | 28.1 | A (∥ b) | 0.558 | 0.0 | 0 100 0 | O 92% |
| 357.1 | 28.0 | A (∥ b) | 131 | 0.3 | 0 100 0 | O 74%, V 17% |
| 357.3 | 28.0 | B (⊥ b) | 75.6 | 0.2 | 72 0 28 | O 86% |
| 366.8 | 27.3 | B (⊥ b) | 119 | 0.3 | 2 0 98 | O 80% |
| 376.4 | 26.6 | B (⊥ b) | 1643 | 4.4 | 99 0 1 | O 69%, V 25% |
| 384.0 | 26.0 | A (∥ b) | 481 | 1.3 | 0 100 0 | O 81% |
| 411.3 | 24.3 | B (⊥ b) | 741 | 2.0 | 1 0 99 | O 64%, Ti 24% |
| 416.7 | 24.0 | A (∥ b) | 487 | 1.3 | 0 100 0 | O 76% |
| 423.0 | 23.6 | B (⊥ b) | 298 | 0.8 | 25 0 75 | O 77%, Ti 16% |
| 423.1 | 23.6 | A (∥ b) | 122 | 0.3 | 0 100 0 | O 86% |
| 430.4 | 23.2 | A (∥ b) | 204 | 0.5 | 0 100 0 | O 80% |
| 434.2 | 23.0 | B (⊥ b) | 397 | 1.1 | 7 0 93 | O 80% |
| 457.7 | 21.8 | A (∥ b) | 10.8 | 0.0 | 0 100 0 | Ti 65%, O 34% |
| 559.3 | 17.9 | B (⊥ b) | 39.1 | 0.1 | 65 0 35 | V 51%, O 44% |
| 572.6 | 17.5 | A (∥ b) | 6.65 | 0.0 | 0 100 0 | V 52%, O 46% |
| 655.2 | 15.3 | B (⊥ b) | 499 | 1.3 | 66 0 34 | O 82%, V 16%; stretches V–O |
| 714.9 | 14.0 | A (∥ b) | 765 | 2.0 | 0 100 0 | O 68%, V 29%; stretches V–O |
| 724.2 | 13.8 | B (⊥ b) | 2159 | 5.7 | 100 0 0 | O 64%, V 34%; stretches V–O |
| 736.1 | 13.6 | A (∥ b) | 2769 | 7.3 | 0 100 0 | O 64%, V 34%; stretches V–O |
| 753.8 | 13.3 | A (∥ b) | 4723 | 12.5 | 0 100 0 | O 64%, V 34%; stretches V–O |
| 754.1 | 13.3 | B (⊥ b) | 5953 | 15.8 | 98 0 2 | O 67%, V 32%; stretches V–O |
| 760.4 | 13.2 | B (⊥ b) | 580 | 1.5 | 99 0 1 | O 65%, V 34%; stretches V–O |
| 835.7 | 12.0 | A (∥ b) | 139 | 0.4 | 0 100 0 | O 66%, V 31%; stretches V–O |
| 862.4 | 11.6 | B (⊥ b) | 4165 | 11.1 | 5 0 95 | O 82%, V 17%; stretches V–O |
| 913.2 | 11.0 | A (∥ b) | 60.8 | 0.2 | 0 100 0 | O 88%; stretches V–O |
| 938.4 | 10.7 | B (⊥ b) | 164 | 0.4 | 39 0 61 | O 92%; stretches V–O |
| 985.4 | 10.1 | B (⊥ b) | 693 | 1.8 | 5 0 95 | O 84%, V 15%; stretches V–O |
| 987.1 | 10.1 | A (∥ b) | 1.99 | 0.0 | 0 100 0 | O 89%; stretches V–O |
| 990.2 | 10.1 | A (∥ b) | 105 | 0.3 | 0 100 0 | O 80%, V 20%; stretches V–O |
| 1030.5 | 9.7 | B (⊥ b) | 141 | 0.4 | 7 0 93 | O 81%, V 16%; stretches V–O |

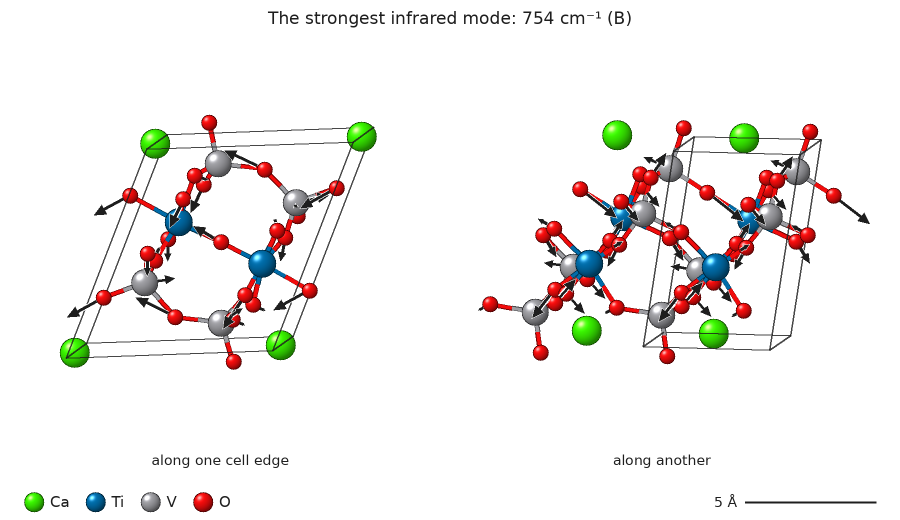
The strongest infrared mode of polymorph S12 of CaTi2V4O15, at 754 cm⁻¹ (B). Its kinetic energy and motion: O 67%, V 32%; stretches V–O. The arrows give the atoms' displacements, much enlarged and seen along two edges of the cell. Those under 15% of the largest are left out.

## The spectrum

A line's oscillator tensor is S(αβ) = 4π(e²/4πε₀) p(α) p(β)/V, with e²/4πε₀ = 14.400 eV Å and V = 312.45 Å³, times 521.47² to put it in cm⁻². With ε∞, from the permittivity's run, in the last row:

| cm⁻¹ | S xx | yy | zz | yz | xz | xy |
| --- | --- | --- | --- | --- | --- | --- |
| 83.0 | 301 | 0 | 247 | 0 | 273 | 0 |
| 88.3 | 0 | 11296 | 0 | 0 | 0 | 0 |
| 97.1 | 2011 | 0 | 2 | 0 | -57 | 0 |
| 103.0 | 0 | 247 | 0 | 0 | 0 | 0 |
| 113.4 | 0 | 1064 | 0 | 0 | 0 | 0 |
| 126.3 | 0 | 791 | 0 | 0 | 0 | 0 |
| 129.4 | 19566 | 0 | 13 | 0 | -495 | 0 |
| 131.4 | 5940 | 0 | 738 | 0 | -2094 | 0 |
| 144.2 | 80377 | 0 | 659 | 0 | 7279 | 0 |
| 150.7 | 0 | 4494 | 0 | 0 | 0 | 0 |
| 157.1 | 0 | 16756 | 0 | 0 | 0 | 0 |
| 165.9 | 25661 | 0 | 6344 | 0 | -12759 | 0 |
| 181.0 | 0 | 2472 | 0 | 0 | 0 | 0 |
| 186.5 | 1997 | 0 | 8179 | 0 | -4041 | 0 |
| 206.7 | 276532 | 0 | 12407 | 0 | -58574 | 0 |
| 214.2 | 17 | 0 | 1232 | 0 | -144 | 0 |
| 214.8 | 0 | 6156 | 0 | 0 | 0 | 0 |
| 221.9 | 0 | 78050 | 0 | 0 | 0 | 0 |
| 225.3 | 5724 | 0 | 38833 | 0 | 14909 | 0 |
| 241.5 | 16939 | 0 | 24738 | 0 | 20470 | 0 |
| 246.9 | 0 | 464442 | 0 | 0 | 0 | 0 |
| 251.1 | 0 | 100315 | 0 | 0 | 0 | 0 |
| 257.7 | 3683 | 0 | 6727 | 0 | 4978 | 0 |
| 264.2 | 0 | 8045 | 0 | 0 | 0 | 0 |
| 276.6 | 0 | 208774 | 0 | 0 | 0 | 0 |
| 279.6 | 36970 | 0 | 8004 | 0 | 17202 | 0 |
| 297.8 | 17696 | 0 | 768 | 0 | 3687 | 0 |
| 307.8 | 0 | 14486 | 0 | 0 | 0 | 0 |
| 319.1 | 0 | 38714 | 0 | 0 | 0 | 0 |
| 322.6 | 393 | 0 | 194 | 0 | 276 | 0 |
| 335.8 | 18248 | 0 | 7854 | 0 | -11971 | 0 |
| 340.8 | 0 | 16475 | 0 | 0 | 0 | 0 |
| 345.3 | 8243 | 0 | 6794 | 0 | -7483 | 0 |
| 355.9 | 0 | 90 | 0 | 0 | 0 | 0 |
| 357.1 | 0 | 21224 | 0 | 0 | 0 | 0 |
| 357.3 | 8727 | 0 | 3478 | 0 | 5509 | 0 |
| 366.8 | 329 | 0 | 18950 | 0 | -2498 | 0 |
| 376.4 | 262114 | 0 | 3340 | 0 | -29587 | 0 |
| 384.0 | 0 | 77639 | 0 | 0 | 0 | 0 |
| 411.3 | 1062 | 0 | 118713 | 0 | 11228 | 0 |
| 416.7 | 0 | 78726 | 0 | 0 | 0 | 0 |
| 423.0 | 11879 | 0 | 36325 | 0 | 20773 | 0 |
| 423.1 | 0 | 19732 | 0 | 0 | 0 | 0 |
| 430.4 | 0 | 32899 | 0 | 0 | 0 | 0 |
| 434.2 | 4811 | 0 | 59382 | 0 | 16902 | 0 |
| 457.7 | 0 | 1738 | 0 | 0 | 0 | 0 |
| 559.3 | 4121 | 0 | 2188 | 0 | 3003 | 0 |
| 572.6 | 0 | 1075 | 0 | 0 | 0 | 0 |
| 655.2 | 53413 | 0 | 27151 | 0 | 38082 | 0 |
| 714.9 | 0 | 123600 | 0 | 0 | 0 | 0 |
| 724.2 | 348050 | 0 | 707 | 0 | -15682 | 0 |
| 736.1 | 0 | 447344 | 0 | 0 | 0 | 0 |
| 753.8 | 0 | 762934 | 0 | 0 | 0 | 0 |
| 754.1 | 944032 | 0 | 17627 | 0 | 128999 | 0 |
| 760.4 | 92777 | 0 | 883 | 0 | -9052 | 0 |
| 835.7 | 0 | 22440 | 0 | 0 | 0 | 0 |
| 862.4 | 34253 | 0 | 638642 | 0 | -147903 | 0 |
| 913.2 | 0 | 9827 | 0 | 0 | 0 | 0 |
| 938.4 | 10364 | 0 | 16209 | 0 | 12961 | 0 |
| 985.4 | 5317 | 0 | 106597 | 0 | -23808 | 0 |
| 987.1 | 0 | 321 | 0 | 0 | 0 | 0 |
| 990.2 | 0 | 16941 | 0 | 0 | 0 | 0 |
| 1030.5 | 1491 | 0 | 21296 | 0 | 5635 | 0 |
| ε∞ | 4.566 | 4.706 | 3.772 | 0.000 | -0.068 | 0.000 |

Each line is a damped oscillator, which adds S/(ω₀² − ω² − iγω) to ε∞. A harmonic calculation gives no γ, so for drawing and tabulating the curves it is set to 3 cm⁻¹ plus 2% of ω₀, which is a setting and not a result. The peaks' heights rest on that, and their areas don't. With the complex index N = √ε, the reflectivity at normal incidence is |(N − 1)/(N + 1)|² and the absorption coefficient is 4πω Im N, with ω in cm⁻¹. Where a line is strong enough for its longitudinal frequency to lie well above it compared with the damping, the real part of the permittivity along its polarisation is negative over much of the range between the two, so light of that polarisation is strongly reflected there (a reststrahlen band), with a peak reflectivity that depends on the assumed damping. The permittivity has off-diagonal entries, which mix the polarisations, so these curves from its diagonal are approximate.

| cm⁻¹ | ε xx (real, imaginary) | ε yy (real, imaginary) | ε zz (real, imaginary) | Reflectivity along x, y, z (%) | Mean absorption (cm⁻¹) |
| --- | --- | --- | --- | --- | --- |
| 15 | 23.85, 0.05 | 25.74, 0.05 | 8.73, 0.01 | 43.6 45.0 24.4 | 0.727 |
| 30 | 24.23, 0.11 | 26.09, 0.11 | 8.78, 0.02 | 43.9 45.2 24.5 | 3.07 |
| 45 | 24.91, 0.18 | 26.76, 0.19 | 8.87, 0.03 | 44.4 45.7 24.7 | 7.71 |
| 60 | 26.01, 0.29 | 28.01, 0.35 | 9.00, 0.04 | 45.2 46.5 25.0 | 17.1 |
| 75 | 27.86, 0.52 | 31.15, 1.06 | 9.27, 0.10 | 46.4 48.5 25.6 | 50.5 |
| 90 | 30.70, 1.19 | 14.63, 17.58 | 9.14, 0.13 | 48.2 46.8 25.3 | 814 |
| 105 | 32.77, 1.66 | 25.08, 1.38 | 9.58, 0.11 | 49.4 44.5 26.2 | 132 |
| 120 | 44.75, 4.57 | 27.97, 1.15 | 10.17, 0.19 | 54.9 46.5 27.3 | 242 |
| 135 | 39.70, 18.00 | 31.36, 1.24 | 10.19, 0.64 | 55.1 48.6 27.4 | 908 |
| 150 | -11.21, 21.50 | 38.41, 8.27 | 11.16, 0.61 | 66.3 52.7 29.1 | 3119 |
| 165 | 22.05, 26.17 | 27.84, 3.65 | 12.96, 5.99 | 53.7 46.7 34.9 | 2504 |
| 180 | 25.97, 5.69 | 37.02, 3.90 | 12.96, 2.11 | 45.8 51.7 32.3 | 880 |
| 195 | 58.37, 17.08 | 45.30, 3.21 | 11.37, 2.19 | 60.0 55.0 30.0 | 1363 |
| 210 | -83.65, 101.68 | 64.03, 9.44 | 9.85, 6.62 | 86.2 60.8 32.3 | 10528 |
| 225 | -22.93, 11.19 | 45.45, 37.49 | 10.16, 24.15 | 84.2 61.1 52.3 | 9753 |
| 240 | -5.71, 10.75 | 133.30, 68.47 | 6.15, 13.24 | 57.1 72.7 41.5 | 7965 |
| 255 | -2.01, 3.81 | -91.35, 75.81 | 2.55, 3.89 | 42.5 88.4 19.6 | 13940 |
| 270 | 5.74, 4.04 | 0.41, 37.04 | 4.02, 1.44 | 22.7 62.9 12.8 | 6145 |
| 285 | -2.62, 7.51 | -52.96, 22.20 | 3.26, 1.75 | 46.5 90.3 11.5 | 12173 |
| 300 | 0.11, 6.84 | -20.39, 6.99 | 5.35, 0.76 | 35.5 87.3 16.0 | 8265 |
| 315 | 5.68, 1.87 | -9.41, 11.51 | 6.99, 0.58 | 18.2 65.5 20.5 | 5253 |
| 330 | 11.70, 4.01 | -11.11, 4.89 | 9.07, 1.65 | 31.7 80.3 25.6 | 5890 |
| 345 | 11.37, 6.14 | -6.60, 5.60 | 8.00, 3.29 | 33.3 65.3 25.2 | 6089 |
| 360 | 19.53, 8.87 | -4.27, 6.73 | 9.66, 3.46 | 42.5 53.5 28.2 | 6034 |
| 375 | 18.25, 62.61 | 4.90, 6.53 | 7.30, 3.25 | 67.3 28.4 23.8 | 10541 |
| 390 | -18.57, 9.01 | -8.41, 10.03 | 11.69, 2.56 | 82.8 64.3 30.7 | 13199 |
| 405 | -6.82, 2.78 | 2.52, 5.55 | 20.58, 12.87 | 77.8 26.2 45.5 | 9091 |
| 420 | -2.00, 3.29 | -6.24, 17.90 | -0.64, 15.18 | 43.2 59.7 50.0 | 14204 |
| 435 | -1.83, 2.12 | -10.93, 6.77 | -6.28, 14.29 | 46.3 75.2 58.7 | 15082 |
| 450 | 0.19, 0.74 | -5.29, 1.72 | -4.61, 2.32 | 12.1 79.8 70.9 | 9572 |
| 465 | 1.78, 0.50 | -2.63, 0.97 | -1.26, 0.89 | 2.8 73.2 54.4 | 5874 |
| 480 | 2.95, 0.40 | -0.69, 0.61 | 0.41, 0.50 | 7.2 47.8 6.3 | 2724 |
| 495 | 3.91, 0.35 | 0.73, 0.47 | 1.43, 0.33 | 10.9 2.2 1.3 | 1022 |
| 510 | 4.75, 0.34 | 1.88, 0.41 | 2.16, 0.25 | 13.8 2.9 3.8 | 665 |
| 525 | 5.55, 0.34 | 2.88, 0.38 | 2.71, 0.21 | 16.4 6.9 6.1 | 545 |
| 540 | 6.35, 0.39 | 3.78, 0.37 | 3.19, 0.20 | 18.7 10.4 8.0 | 521 |
| 555 | 7.14, 0.74 | 4.66, 0.39 | 3.59, 0.36 | 20.9 13.5 9.7 | 750 |
| 570 | 7.44, 0.55 | 5.50, 0.51 | 3.68, 0.23 | 21.6 16.3 10.0 | 644 |
| 585 | 8.39, 0.50 | 6.27, 0.46 | 4.06, 0.17 | 23.7 18.5 11.4 | 540 |
| 600 | 9.40, 0.58 | 7.22, 0.50 | 4.41, 0.18 | 25.9 21.0 12.6 | 576 |
| 615 | 10.60, 0.75 | 8.26, 0.58 | 4.78, 0.22 | 28.2 23.5 13.9 | 688 |
| 630 | 12.21, 1.16 | 9.46, 0.72 | 5.27, 0.36 | 30.9 26.0 15.5 | 953 |
| 645 | 14.58, 2.85 | 10.92, 0.93 | 6.02, 1.12 | 34.8 28.8 18.2 | 1999 |
| 660 | 11.68, 4.95 | 12.82, 1.28 | 3.87, 2.03 | 32.4 31.9 13.9 | 3836 |
| 675 | 14.68, 2.57 | 15.48, 1.94 | 4.38, 0.52 | 34.8 35.6 12.7 | 1995 |
| 690 | 19.24, 3.45 | 19.62, 3.46 | 5.00, 0.32 | 40.0 40.3 14.7 | 2464 |
| 705 | 26.44, 7.38 | 26.58, 8.84 | 5.50, 0.30 | 46.5 47.0 16.2 | 4785 |
| 720 | 32.12, 27.52 | 26.81, 19.19 | 6.01, 0.39 | 56.0 51.3 17.7 | 12335 |
| 735 | 18.67, 24.38 | 25.16, 45.96 | 6.57, 0.55 | 52.3 62.2 19.4 | 19245 |
| 750 | 24.05, 63.57 | 5.03, 58.21 | 7.06, 1.46 | 67.1 68.1 21.1 | 31810 |
| 765 | -38.85, 34.60 | -35.47, 25.29 | 6.48, 1.01 | 82.3 83.4 19.4 | 42378 |
| 780 | -24.63, 9.40 | -21.88, 7.53 | 7.47, 0.74 | 87.3 87.7 21.7 | 32443 |
| 795 | -15.78, 4.14 | -14.33, 3.55 | 8.64, 0.92 | 88.7 88.9 24.4 | 26560 |
| 810 | -10.92, 2.36 | -9.99, 2.18 | 10.24, 1.40 | 89.0 88.5 27.7 | 22805 |
| 825 | -7.81, 1.61 | -7.10, 1.95 | 12.79, 2.58 | 88.0 84.1 32.3 | 20246 |
| 840 | -5.54, 1.36 | -6.43, 2.08 | 17.43, 6.32 | 84.2 81.1 39.5 | 20005 |
| 855 | -3.87, 2.06 | -5.10, 0.99 | 21.13, 24.14 | 68.4 86.8 52.5 | 23787 |
| 870 | -4.62, 1.84 | -3.84, 0.67 | -13.73, 23.26 | 75.3 86.9 68.9 | 31591 |
| 885 | -3.50, 0.81 | -2.85, 0.55 | -9.56, 6.18 | 82.9 84.6 73.3 | 25263 |
| 900 | -2.51, 0.55 | -2.02, 0.59 | -4.93, 2.62 | 82.4 76.6 70.4 | 20068 |
| 915 | -1.72, 0.48 | -1.74, 0.82 | -2.28, 1.59 | 77.1 65.6 58.2 | 16357 |
| 930 | -1.09, 0.64 | -1.35, 0.43 | -0.54, 1.52 | 58.8 73.6 28.2 | 12853 |
| 945 | -1.07, 0.64 | -0.80, 0.32 | 0.01, 1.49 | 58.1 68.3 18.0 | 11288 |
| 960 | -0.62, 0.36 | -0.32, 0.31 | 1.29, 1.38 | 59.2 47.9 6.8 | 7962 |
| 975 | -0.17, 0.36 | 0.15, 0.46 | 2.53, 3.00 | 35.1 13.7 15.6 | 7268 |
| 990 | -0.03, 0.39 | 0.09, 0.92 | -0.99, 4.42 | 24.1 14.9 35.0 | 11487 |
| 1005 | 0.25, 0.23 | -0.02, 0.42 | -0.94, 1.56 | 10.7 22.4 36.0 | 7806 |
| 1020 | 0.54, 0.19 | 0.34, 0.22 | 0.10, 1.12 | 2.7 7.1 15.3 | 4400 |
| 1035 | 0.73, 0.19 | 0.62, 0.16 | -0.02, 1.14 | 0.9 1.6 17.8 | 4203 |
| 1050 | 0.94, 0.13 | 0.86, 0.13 | 0.30, 0.50 | 0.1 0.3 8.6 | 2237 |
| 1065 | 1.13, 0.11 | 1.06, 0.11 | 0.74, 0.29 | 0.2 0.1 1.2 | 1196 |
| 1080 | 1.31, 0.09 | 1.24, 0.09 | 1.05, 0.20 | 0.5 0.3 0.3 | 824 |
| 1095 | 1.46, 0.08 | 1.41, 0.08 | 1.30, 0.16 | 0.9 0.8 0.5 | 638 |
| 1110 | 1.61, 0.08 | 1.55, 0.08 | 1.50, 0.13 | 1.4 1.2 1.1 | 523 |
| 1125 | 1.74, 0.07 | 1.69, 0.07 | 1.66, 0.11 | 1.9 1.7 1.6 | 444 |
| 1140 | 1.86, 0.06 | 1.81, 0.06 | 1.80, 0.09 | 2.4 2.2 2.2 | 386 |
| 1155 | 1.97, 0.06 | 1.93, 0.06 | 1.93, 0.08 | 2.8 2.7 2.7 | 341 |
| 1170 | 2.07, 0.05 | 2.03, 0.05 | 2.03, 0.07 | 3.3 3.1 3.1 | 305 |
| 1185 | 2.17, 0.05 | 2.13, 0.05 | 2.13, 0.06 | 3.7 3.5 3.5 | 275 |
| 1200 | 2.26, 0.05 | 2.23, 0.05 | 2.21, 0.05 | 4.0 3.9 3.9 | 251 |
| 1215 | 2.34, 0.04 | 2.31, 0.04 | 2.29, 0.05 | 4.4 4.3 4.2 | 230 |

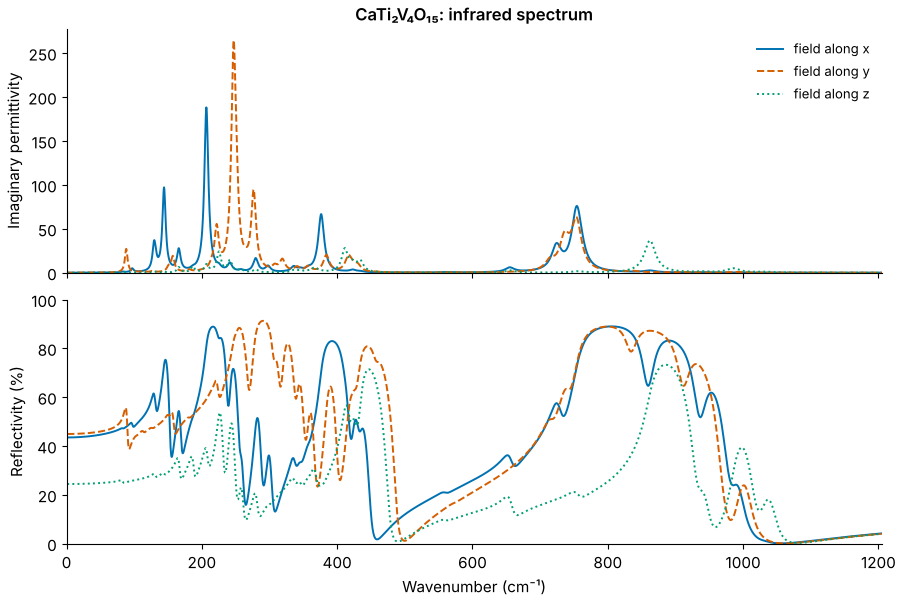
The imaginary permittivity (top) and the reflectivity at normal incidence (bottom) of polymorph S12 of CaTi2V4O15, for light polarised along each Cartesian axis. Each line has an assumed width of 3 cm⁻¹ plus 2% of its frequency.

Without damping, the widest bands of negative permittivity are 761–858 cm⁻¹ along x; 754–833 cm⁻¹ along y; 863–930 cm⁻¹ along z.

## Error bars

The whole strength is 37682 ± 803 km/mol per formula unit. Worked out again, it changes by 802.2 with the Born charges raised by the program's estimate of their error. With the field's response in HSE06 instead it is 38074 km/mol per formula unit, which the error bar leaves out.

The error bars are numerical, and rounded up. They leave out the functional's own error, which is usually the larger, and all effects of temperature.

## Limits

Widths are assumed. Overtones, combinations, free carriers and the shifts that a powder's grains cause are left out.
